# The orderings of Cs15Na3Nb2V2AsPO24 on framework F4

The nominal charges in Cs15Na3Nb2V2AsPO24 are Cs +1, Na +1, Nb +5, V +5, As +5, P +5 and O -2. This lists ways in which its elements can be arranged on one framework, each relaxed, atoms and cell together. These energies come from a learned interatomic potential, not from DFT, and are for static structures at zero pressure.

Framework F4 was taken from state S2307. In its cell of 48 atoms, P, V, As and Nb share sites, which gives 180 arrangements. With the shared sites taken as alike it has space group P1, and 1 symmetry operations map the cell on itself. Symmetry leaves 180 distinct ones, and all were relaxed.

The mean cell, in Å and degrees: a 6.249, b 10.361, c 16.289, α 88.1, β 86.5, γ 84.5
Its other atoms, in fractional coordinates:
Cs 0.453 0.365 0.084
Cs 0.071 0.846 0.084
Cs 0.651 0.651 0.177
Cs 0.462 0.005 0.240
Cs 0.945 0.205 0.175
Cs 0.486 0.645 0.401
Cs 0.978 0.574 0.524
Cs 0.545 0.948 0.499
Cs 0.476 0.338 0.573
Cs 0.005 0.161 0.425
Cs 0.481 0.010 0.737
Cs 0.585 0.298 0.848
Cs 0.972 0.898 0.853
Cs 0.486 0.691 0.905
Cs 0.023 0.509 0.763
Na 0.086 0.179 0.956
Na 0.036 0.490 0.297
Na 0.034 0.865 0.629
O 0.329 0.106 0.067
O 0.578 0.869 0.054
O 0.988 0.479 0.089
O 0.028 0.650 0.952
O 0.684 0.399 0.307
O 0.311 0.292 0.254
O 0.910 0.930 0.255
O 0.253 0.744 0.261
O 0.125 0.876 0.397
O 0.536 0.174 0.387
O 0.278 0.414 0.402
O 0.894 0.693 0.341
O 0.417 0.645 0.577
O 0.728 0.754 0.668
O 0.209 0.075 0.605
O 0.771 0.101 0.608
O 0.281 0.769 0.722
O 0.531 0.529 0.729
O 0.989 0.325 0.619
O 0.979 0.140 0.754
O 0.170 0.388 0.939
O 0.741 0.468 0.956
O 0.414 0.999 0.915
O 0.757 0.095 0.995
The shared sites:
1 0.041 0.813 0.315
2 0.492 0.673 0.674
3 0.983 0.498 0.985
4 0.524 0.017 0.008
5 0.458 0.320 0.337
6 0.987 0.164 0.648

Each line gives the elements on the shared sites in that order, the space group before relaxing if it isn't P1, the number of arrangements that symmetry makes the same as this one, the relaxed volume in Å³/atom, and the energy in meV per atom above the lowest state of Cs15Na3Nb2V2AsPO24 that the search found. These are the 100 lowest of the 180, in no order.

P Nb Nb As V V, ×1, 21.66, +34.7
V As Nb V P Nb, ×1, 21.78, +34.0
P Nb V V Nb As, ×1, 21.85, +35.2
V Nb As Nb V P, ×1, 21.85, +36.4
Nb Nb V P As V, ×1, 21.65, +30.9
V V P Nb Nb As, ×1, 21.90, +37.1
Nb As V Nb P V, ×1, 21.56, +33.5
As Nb V P V Nb, ×1, 21.70, +37.3
P As Nb V Nb V, ×1, 21.73, +36.4
P V V As Nb Nb, ×1, 21.72, +35.4
As Nb V V P Nb, ×1, 21.64, +35.6
As V P Nb Nb V, ×1, 21.90, +36.4
V As Nb P V Nb, ×1, 21.76, +35.6
P V As V Nb Nb, ×1, 21.79, +34.9
Nb As V P Nb V, ×1, 21.54, +34.6
Nb Nb As V P V, ×1, 21.61, +33.9
V V Nb Nb P As, ×1, 21.66, +37.2
P Nb V Nb V As, ×1, 21.78, +36.1
Nb Nb V As P V, ×1, 21.62, +30.8
As Nb Nb V V P, ×1, 21.83, +36.6
Nb Nb As P V V, ×1, 21.45, +34.3
V Nb V Nb As P, ×1, 21.89, +36.9
As V Nb Nb V P, ×1, 21.87, +37.2
Nb P V Nb As V, ×1, 21.53, +35.3
V Nb P Nb V As, ×1, 21.83, +36.0
As V V P Nb Nb, ×1, 21.67, +35.3
P Nb V As V Nb, ×1, 21.68, +36.6
V V Nb As P Nb, ×1, 21.60, +36.1
V Nb Nb V P As, ×1, 21.66, +34.0
P As V V Nb Nb, ×1, 21.70, +35.6
P V Nb As Nb V, ×1, 21.71, +35.9
V P Nb V As Nb, ×1, 21.77, +35.5
As Nb Nb P V V, ×1, 21.57, +36.9
As Nb Nb V P V, ×1, 21.64, +33.2
Nb P V As Nb V, ×1, 21.46, +37.2
Nb P Nb V V As, ×1, 21.55, +33.4
Nb V As Nb P V, ×1, 21.50, +35.1
As Nb P Nb V V, ×1, 21.84, +35.3
V P Nb As V Nb, ×1, 21.66, +35.7
Nb V Nb P V As, ×1, 21.45, +33.1
P Nb V V As Nb, ×1, 21.70, +36.7
As Nb P V Nb V, ×1, 21.95, +36.7
Nb Nb V V As P, ×1, 21.73, +35.8
Nb V As P Nb V, ×1, 21.42, +36.3
V V Nb P As Nb, ×1, 21.65, +35.7
Nb P As Nb V V, ×1, 21.52, +36.9
P V V Nb Nb As, ×1, 21.93, +36.3
Nb V Nb V P As, ×1, 21.50, +32.2
As P V V Nb Nb, ×1, 21.59, +37.1
P Nb V Nb As V, ×1, 21.81, +37.2
V As V P Nb Nb, ×1, 21.66, +34.9
Nb P V As V Nb, ×1, 21.64, +35.5
P Nb As V Nb V, ×1, 21.89, +36.5
As Nb V Nb V P, ×1, 21.85, +35.7
Nb V V P As Nb, ×1, 21.64, +33.9
Nb P As V V Nb, ×1, 21.64, +36.1
P V Nb As V Nb, ×1, 21.62, +35.8
V Nb V As P Nb, ×1, 21.70, +35.5
P Nb V As Nb V, ×1, 21.80, +35.4
P Nb Nb V V As, ×1, 21.64, +34.8
Nb V V As P Nb, ×1, 21.60, +33.1
Nb As Nb V P V, ×1, 21.52, +31.5
As Nb V V Nb P, ×1, 21.93, +37.3
Nb V Nb V As P, ×1, 21.49, +33.7
P As V Nb Nb V, ×1, 21.84, +37.3
V Nb V P As Nb, ×1, 21.78, +36.6
Nb V As P V Nb, ×1, 21.58, +36.5
V As V Nb P Nb, ×1, 21.68, +36.1
Nb P V V As Nb, ×1, 21.65, +35.9
Nb Nb V V P As, ×1, 21.62, +31.8
Nb V As V P Nb, ×1, 21.56, +34.8
Nb Nb V P V As, ×1, 21.59, +32.3
P Nb As Nb V V, ×1, 21.81, +35.6
Nb As Nb P V V, ×1, 21.41, +32.6
P V Nb V As Nb, ×1, 21.66, +36.1
Nb P Nb As V V, ×1, 21.51, +33.1
As V Nb V P Nb, ×1, 21.76, +34.4
Nb As Nb V V P, ×1, 21.48, +33.7
P As Nb V V Nb, ×1, 21.60, +35.9
P V Nb V Nb As, ×1, 21.82, +36.4
V Nb Nb As P V, ×1, 21.61, +34.5
Nb V Nb P As V, ×1, 21.38, +32.6
Nb V V Nb P As, ×1, 21.60, +34.8
V V As P Nb Nb, ×1, 21.70, +35.9
As V V Nb Nb P, ×1, 21.91, +37.0
As V Nb P V Nb, ×1, 21.66, +35.9
V Nb V Nb P As, ×1, 21.72, +36.8
V Nb Nb P As V, ×1, 21.63, +35.7
V P V Nb As Nb, ×1, 21.72, +37.3
Nb V Nb As P V, ×1, 21.48, +31.6
Nb As V V P Nb, ×1, 21.58, +33.7
As P Nb V V Nb, ×1, 21.66, +35.8
Nb P Nb V As V, ×1, 21.49, +33.6
V As Nb Nb P V, ×1, 21.59, +36.6
P V As Nb Nb V, ×1, 21.88, +35.7
Nb P V Nb V As, ×1, 21.54, +36.5
V Nb P Nb As V, ×1, 21.87, +37.2
Nb As V P V Nb, ×1, 21.75, +35.8
As Nb V Nb P V, ×1, 21.73, +35.2
Nb V V P Nb As, ×1, 21.50, +35.5

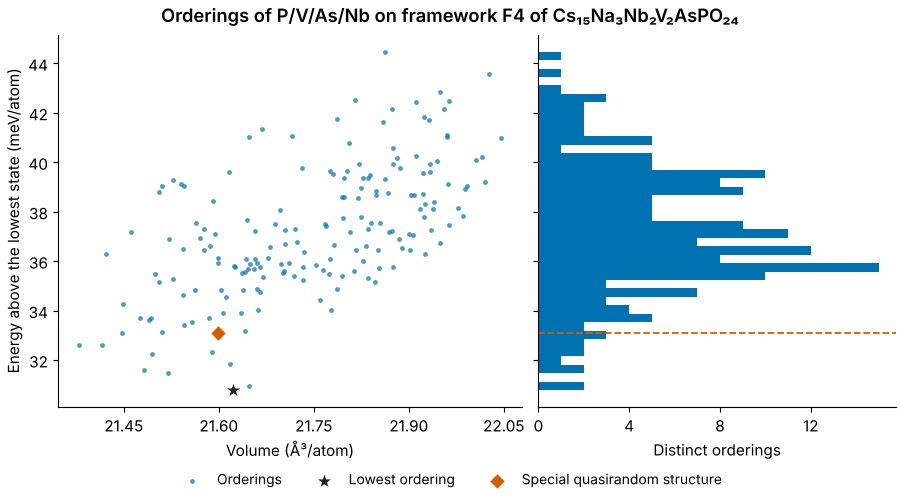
The 180 distinct orderings of P/V/As/Nb in the 48-atom cell of framework F4 lie from +30.8 to +44.5 meV/atom once relaxed. The special quasirandom structure lies at +33.1. The mean over all arrangements is +37.2.
